# Polymorphs under pressure: K7Na7Tl7Ag7Hg8O18, polymorph F1

DFT here is VASP in r²SCAN+rVV10.

The nominal charges in K7Na7Tl7Ag7Hg8O18 are K +1, Na +1, Tl +1, Ag +1, Hg +1 and O -2.

## The polymorphs of K7Na7Tl7Ag7Hg8O18 under pressure

Pressure favours the denser polymorph, since its free energy rises at a rate equal to its volume. All are counted from F1, which has the lowest free energy at 300 K among those calculated in DFT, though it need not have the lowest static energy. To first order, one that lies ΔF above it and differs in volume by ΔV overtakes it at P = −ΔF/ΔV, where one GPa times one Å³ is 6.2415 meV. The static energy ΔE gives a second estimate, without vibrations or the orderings' entropy.

No new runs are needed for this. A static energy is that of the polymorph's lowest state, as it was relaxed for the ranking in r²SCAN+rVV10, with no spin–orbit coupling, and a volume is the mean over its states by their shares at 300 K. The free energies are those of the polymorphs' ranking, which adds the learned potential's harmonic vibrations and the orderings' entropy to DFT's energies. A relaxation settles a volume only roughly, so a ΔV within a chosen 0.5%, here 0.095 Å³/atom, is taken to leave the crossing unresolved.

| polymorph | volume (Å³/atom) | ΔV (Å³/atom) | ΔF at 300 K (meV/atom) | static ΔE (meV/atom) | crossing at 300 K (GPa) | static crossing (GPa) |
| --- | --- | --- | --- | --- | --- | --- |
| F1 | 18.976 | 0.000 | 0.00 | 0.00 | — | — |
| F1-16 | 18.860 | -0.116 | +5.17 | +4.54 | 7.14 | 6.27 |
| F1-12 | 18.993 | +0.017 | +5.61 | +4.98 | unresolved | unresolved |
| S17 | 19.156 | +0.180 | +8.27 | +6.60 | none | none |
| F1-20 | 19.096 | +0.120 | +10.03 | +9.40 | none | none |
| S19 | 19.408 | +0.432 | +10.48 | +9.95 | none | none |
| S15 | 19.467 | +0.491 | +11.09 | +11.83 | none | none |
| S67 | 19.942 | +0.966 | +13.02 | +15.15 | none | none |
| S114 | 19.874 | +0.898 | +15.16 | +18.43 | none | none |
| S91 | 20.054 | +1.078 | +15.46 | +18.06 | none | none |
| S10 | 19.305 | +0.329 | +17.83 | +16.95 | none | none |

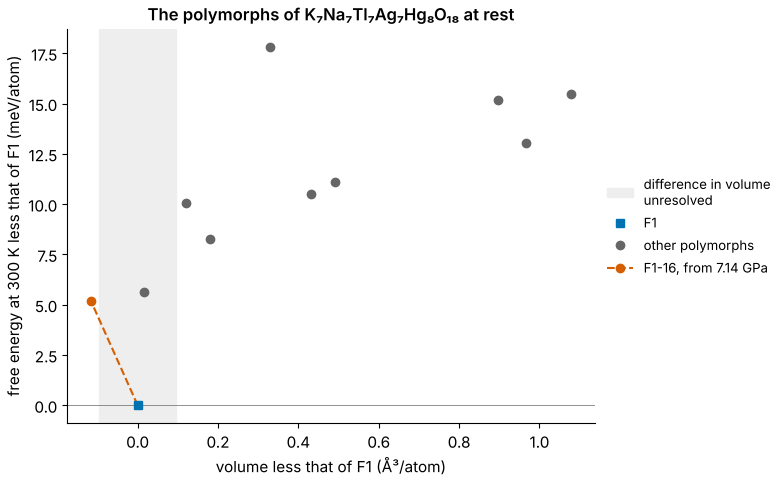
Each polymorph's free energy at 300 K against its static volume, both counted from those of F1. Pressure favours the points to the left. A dashed line leads to each polymorph that takes over, and its steepness is proportional to the pressure at which it does.

First order neglects that two polymorphs may compress differently, so it holds only at a pressure that is small beside the bulk modulus. That of F1 is 39.2 GPa, and the order is followed to a fifth of it, 7.8 GPa. At 300 K, F1-16 takes over from F1 at 5.17/(0.116 × 6.2415) = 7.14 GPa. Moving their difference in volume by 0.095 either way makes that 3.93 to above 7.8 GPa, and each meV per atom of error in their free energies moves it by 1.38 GPa.

warning: A takeover at over about a twelfth of the bulk modulus can be far off in first order, or not happen at all. The less dense polymorph is often the softer, so the difference in volume shrinks under pressure, which no range here covers.

### How far to trust it

The thermal terms are the learned potential's and harmonic, which is poor for a polymorph with soft modes, and nothing here measures their error. The volumes are static ones at rest, so thermal expansion is left out. Only polymorphs that were calculated in DFT are compared, so a denser one that is high at rest would be missed, and so would decomposition into other compounds.
